# Isotope shifts of the vibrations: La2CeZn3Pb3Br21, polymorph F1

The nominal charges in La2CeZn3Pb3Br21 are La +3, Ce +3, Zn +2, Pb +2 and Br -1.

The state of this polymorph that was run is F1-1.

The modes are from r²SCAN+rVV10 with a Hubbard U of 3.99 eV on Ce, in our DFT code. The log of the vibrations tells of the spins and the U.

Changing an isotope changes the masses and leaves the force constants alone, so the shifts show which atoms each line belongs to. The dynamical matrix was built again from the force constants that were calculated for the vibrations at Γ, with each of the elements below in turn given another mass, and modes were paired by the overlap of their eigenvectors. A star marks a pair whose squared overlap is under 0.7, where the new mass mixes neighbouring modes and the shift means little. The masses are physical constants.

| Element | Usual mass (amu) | Substituted mass (amu) |
| --- | --- | --- |
| Zn | 65.380 | 67.925 |
| Br | 79.904 | 80.916 |

| cm⁻¹ | Symmetry | Zn's share (%), and shift with ⁶⁸Zn (cm⁻¹) | Br's share (%), and shift with ⁸¹Br (cm⁻¹) |
| --- | --- | --- | --- |
| 20.7 | A | 1, 0.00 | 33, -0.04 |
| 20.8 | A | 1, 0.00 | 33, -0.04 |
| 28.5 | A | 7, -0.04 | 39, -0.07 |
| 28.6 | A | 7, -0.04 | 40, -0.07 |
| 30.2 | A | 4, -0.03 | 63, -0.12 |
| 30.3 | A | 5, -0.03 | 64, -0.12 |
| 30.6 | A | 3, -0.02 | 37, -0.07 |
| 31.2 | A | 11, -0.07 | 42, -0.08 |
| 33.3 | A | 6, -0.04 | 43, -0.09 |
| 33.5 | A | 5, -0.04 | 44, -0.09 |
| 34.2 | A | 7, -0.04 | 41, -0.09 |
| 34.6 | A | 8, -0.05 | 41, -0.09 |
| 36.9 | A | 7, -0.05 | 44, -0.10 |
| 37.0 | A | 7, -0.05 | 43, -0.10 |
| 37.9 | A | 1, -0.01 | 51, -0.12 |
| 39.0 | A | 16, -0.12 | 53, -0.13 |
| 39.7 | A | 11, -0.09 | 41, -0.10 |
| 39.8 | A | 11, -0.09 | 41, -0.10 |
| 41.7 | A | 7, -0.06 | 41, -0.11 |
| 42.6 | A | 19, -0.15 | 47, -0.13 |
| 42.8 | A | 19, -0.16 | 47, -0.13 |
| 43.1 | A | 12, -0.10 | 74, -0.20 |
| 44.9 | A | 4, -0.04 | 81, -0.23 |
| 45.1 | A | 6, -0.06 | 77, -0.22 |
| 45.3 | A | 11, -0.09 | 64, -0.18 |
| 47.5 | A | 5, -0.03* | 68, -0.20 |
| 47.6 | A | 8, -0.10* | 67, -0.20 |
| 47.7 | A | 7, -0.06 | 68, -0.21 |
| 49.1 | A | 7, -0.07 | 65, -0.20 |
| 49.3 | A | 23, -0.22 | 57, -0.18 |
| 49.4 | A | 23, -0.22 | 57, -0.18 |
| 49.7 | A | 7, -0.07 | 64, -0.20 |
| 51.3 | A | 7, -0.07 | 68, -0.22 |
| 51.5 | A | 7, -0.07 | 68, -0.22 |
| 52.2 | A | 12, -0.12 | 65, -0.21 |
| 52.3 | A | 5, -0.05 | 78, -0.25 |
| 52.5 | A | 4, -0.04 | 78, -0.26 |
| 54.0 | A | 10, -0.10 | 56, -0.19 |
| 55.0 | A | 9, -0.10 | 64, -0.22 |
| 55.2 | A | 9, -0.10 | 65, -0.23 |
| 56.7 | A | 6, -0.07 | 68, -0.24 |
| 56.9 | A | 6, -0.07 | 67, -0.24 |
| 58.2 | A | 11, -0.12 | 62, -0.23 |
| 58.3 | A | 11, -0.12 | 68, -0.25 |
| 58.4 | A | 11, -0.12 | 66, -0.24 |
| 59.9 | A | 4, -0.04 | 70, -0.26 |
| 60.0 | A | 4, -0.05 | 70, -0.27 |
| 61.2 | A | 7, -0.08 | 73, -0.28 |
| 61.3 | A | 10, -0.12 | 71, -0.27 |
| 61.7 | A | 7, -0.08 | 73, -0.28 |
| 63.6 | A | 6, -0.08 | 75, -0.30 |
| 63.8 | A | 8, -0.10 | 77, -0.31 |
| 64.0 | A | 6, -0.07 | 74, -0.30 |
| 65.3 | A | 16, -0.20 | 73, -0.30 |
| 65.5 | A | 10, -0.12 | 76, -0.31 |
| 65.6 | A | 10, -0.12 | 76, -0.31 |
| 67.2 | A | 8, -0.10 | 79, -0.33 |
| 68.0 | A | 8, -0.10 | 75, -0.32 |
| 68.0 | A | 8, -0.11 | 76, -0.33 |
| 71.0 | A | 4, -0.06 | 78, -0.35 |
| 71.3 | A | 5, -0.07 | 83, -0.37 |
| 71.4 | A | 6, -0.08 | 84, -0.37 |
| 72.3 | A | 8, -0.11 | 81, -0.37 |
| 72.4 | A | 8, -0.11 | 84, -0.38 |
| 72.6 | A | 8, -0.11 | 80, -0.36 |
| 76.4 | A | 6, -0.09 | 74, -0.36 |
| 77.4 | A | 7, -0.11 | 73, -0.35 |
| 77.5 | A | 7, -0.11 | 72, -0.35 |
| 78.8 | A | 4, -0.06 | 83, -0.41 |
| 80.0 | A | 3, -0.05 | 77, -0.38 |
| 80.1 | A | 3, -0.04 | 77, -0.39 |
| 81.2 | A | 3, -0.04 | 72, -0.37 |
| 82.7 | A | 4, -0.06 | 90, -0.47 |
| 82.8 | A | 4, -0.07 | 90, -0.47 |
| 83.7 | A | 7, -0.11 | 84, -0.44 |
| 83.8 | A | 5, -0.09 | 86, -0.45 |
| 84.0 | A | 5, -0.09 | 85, -0.45 |
| 84.7 | A | 7, -0.12 | 81, -0.43 |
| 85.2 | A | 2, -0.04 | 87, -0.46 |
| 85.4 | A | 3, -0.04 | 86, -0.46 |
| 88.7 | A | 13, -0.22 | 79, -0.44 |
| 88.9 | A | 7, -0.12 | 78, -0.44 |
| 89.0 | A | 7, -0.12 | 78, -0.44 |
| 89.6 | A | 2, -0.04 | 87, -0.49 |
| 90.6 | A | 20, -0.34 | 70, -0.40 |
| 90.9 | A | 18, -0.32 | 72, -0.42 |
| 91.5 | A | 4, -0.06 | 81, -0.46 |
| 91.6 | A | 5, -0.07 | 80, -0.46 |
| 91.8 | A | 3, -0.06 | 79, -0.46 |
| 93.4 | A | 13, -0.24 | 69, -0.40 |
| 95.6 | A | 8, -0.13 | 76, -0.46 |
| 96.1 | A | 4, -0.07 | 86, -0.52 |
| 96.2 | A | 4, -0.07 | 87, -0.52 |
| 99.6 | A | 8, -0.16 | 77, -0.48 |
| 99.7 | A | 7, -0.14 | 79, -0.50 |
| 100.0 | A | 7, -0.13 | 79, -0.50 |
| 100.8 | A | 1, -0.02 | 94, -0.60 |
| 102.0 | A | 2, -0.04 | 83, -0.53 |
| 102.1 | A | 2, -0.04 | 84, -0.53 |
| 105.3 | A | 4, -0.08 | 90, -0.59 |
| 106.4 | A | 6, -0.12 | 84, -0.56 |
| 106.7 | A | 6, -0.13 | 83, -0.56 |
| 108.9 | A | 4, -0.10 | 85, -0.58 |
| 109.1 | A | 4, -0.09 | 86, -0.59 |
| 109.3 | A | 2, -0.05 | 86, -0.59 |
| 110.9 | A | 3, -0.08 | 86, -0.60 |
| 111.0 | A | 3, -0.05 | 85, -0.59 |
| 111.3 | A | 4, -0.09 | 86, -0.60 |
| 112.4 | A | 7, -0.15 | 86, -0.60 |
| 112.6 | A | 7, -0.14 | 86, -0.60 |
| 113.0 | A | 4, -0.08 | 74, -0.52 |
| 115.4 | A | 2, -0.04 | 91, -0.66 |
| 117.3 | A | 2, -0.05 | 84, -0.62 |
| 117.5 | A | 2, -0.05 | 83, -0.61 |
| 121.2 | A | 4, -0.10 | 83, -0.63 |
| 121.4 | A | 4, -0.10 | 83, -0.64 |
| 122.2 | A | 2, -0.05 | 81, -0.62 |
| 124.4 | A | 2, -0.04 | 82, -0.64 |
| 125.9 | A | 3, -0.07 | 77, -0.61 |
| 126.5 | A | 2, -0.04 | 77, -0.61 |
| 126.6 | A | 2, -0.04 | 77, -0.62 |
| 127.7 | A | 5, -0.12 | 76, -0.61 |
| 128.2 | A | 4, -0.10 | 80, -0.64 |
| 128.4 | A | 4, -0.10 | 78, -0.63 |
| 129.4 | A | 1, -0.02 | 83, -0.67 |
| 131.4 | A | 1, -0.03 | 82, -0.67 |
| 131.6 | A | 1, -0.03 | 81, -0.67 |
| 133.8 | A | 3, -0.07 | 65, -0.55 |
| 134.0 | A | 2, -0.06 | 66, -0.55 |
| 135.8 | A | 3, -0.09 | 76, -0.65 |
| 135.9 | A | 3, -0.08 | 76, -0.65 |
| 136.2 | A | 3, -0.09 | 76, -0.65 |
| 139.5 | A | 3, -0.09 | 74, -0.65 |
| 139.7 | A | 4, -0.11 | 74, -0.65 |
| 139.9 | A | 3, -0.10 | 74, -0.65 |
| 143.7 | A | 10, -0.29 | 72, -0.65 |
| 143.7 | A | 10, -0.25 | 73, -0.65 |
| 143.9 | A | 9, -0.24 | 75, -0.67 |
| 147.0 | A | 4, -0.13 | 69, -0.64 |
| 148.0 | A | 6, -0.18 | 71, -0.66 |
| 148.3 | A | 6, -0.18 | 71, -0.66 |
| 150.3 | A | 8, -0.23 | 69, -0.65 |
| 150.6 | A | 10, -0.28 | 69, -0.65 |
| 150.9 | A | 12, -0.32 | 68, -0.65 |
| 151.9 | A | 2, -0.04 | 55, -0.51 |
| 153.9 | A | 7, -0.20 | 72, -0.70 |
| 154.2 | A | 7, -0.20 | 73, -0.70 |
| 154.7 | A | 3, -0.08 | 71, -0.68 |
| 157.9 | A | 1, -0.03 | 90, -0.89 |
| 158.9 | A | 6, -0.19 | 81, -0.81 |
| 159.3 | A | 6, -0.20 | 80, -0.80 |
| 161.9 | A | 1, -0.05 | 74, -0.75 |
| 162.1 | A | 2, -0.06 | 73, -0.74 |
| 162.1 | A | 2, -0.06 | 73, -0.74 |
| 164.6 | A | 28, -0.87 | 69, -0.71 |
| 166.1 | A | 5, -0.17 | 58, -0.60 |
| 166.7 | A | 5, -0.18 | 58, -0.60 |
| 171.9 | A | 14, -0.46 | 69, -0.75 |
| 172.2 | A | 14, -0.46 | 69, -0.75 |
| 176.1 | A | 3, -0.09 | 93, -1.03 |
| 176.2 | A | 3, -0.10 | 93, -1.03 |
| 177.7 | A | 4, -0.13 | 92, -1.03 |
| 184.5 | A | 19, -0.65 | 75, -0.86 |
| 184.9 | A | 24, -0.81 | 69, -0.80 |
| 185.1 | A | 23, -0.78 | 70, -0.81 |
| 202.3 | A | 46, -1.75 | 53, -0.67 |
| 202.7 | A | 47, -1.76 | 52, -0.66 |
| 204.1 | A | 47, -1.78 | 52, -0.66 |
| 214.2 | A | 55, -2.20 | 43, -0.58 |
| 214.4 | A | 55, -2.20 | 43, -0.58 |
| 216.1 | A | 55, -2.21 | 44, -0.60 |
| 228.8 | A | 58, -2.47 | 42, -0.60 |
| 234.3 | A | 57, -2.51 | 42, -0.61 |
| 234.6 | A | 57, -2.51 | 42, -0.61 |
| 245.6 | A | 62, -2.87 | 37, -0.58 |
| 247.4 | A | 62, -2.88 | 38, -0.58 |
| 247.7 | A | 62, -2.88 | 38, -0.58 |

For a small change of mass, or a mode that the element dominates, and unless the mode mixes with a near one of its own symmetry, a shift is close to ω[√(1 − s(1 − m/m′)) − 1], where m and m′ are the two masses and s is the element's share of the kinetic energy. That is exact for a diatomic molecule, and for any mode to first order in the change of mass. For the mode at 248 cm⁻¹ (A) with ⁶⁸Zn that is 247.7 × [√(1 − 0.619 × 0.0375) − 1] = -2.89 cm⁻¹, against -2.88 from the whole matrix. The shifts are harmonic, and leave out the change of volume and the disorder of a mixture of isotopes.

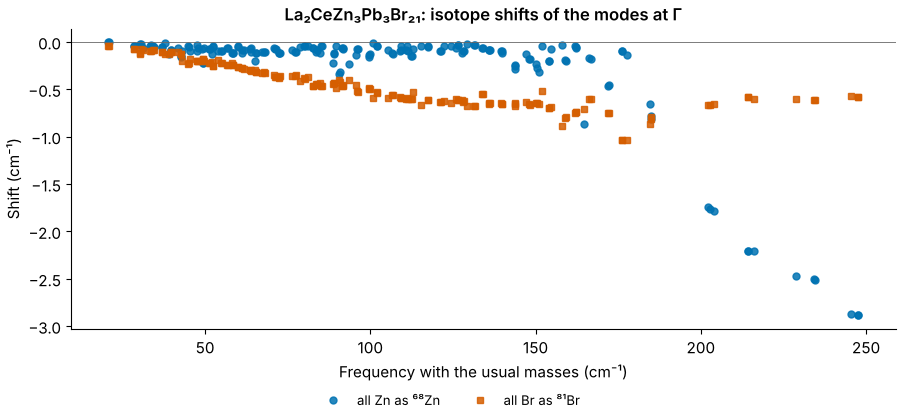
How far each real mode at Γ of polymorph F1 of La2CeZn3Pb3Br21 moves when all atoms of one element are given another isotope's mass.
